# The orderings of K2Ti3Al4SN8 on framework F3

The nominal charges in K2Ti3Al4SN8 are K +1, Ti +4, Al +3, S -2 and N -3. This lists ways in which its elements can be arranged on one framework, each relaxed, atoms and cell together. These energies come from a learned interatomic potential, not from DFT, and are for static structures at zero pressure.

Framework F3 was taken from state S30. In its cell of 36 atoms, Al and Ti share sites, which gives 3003 arrangements. With the shared sites taken as alike it has space group Cm, and 2 symmetry operations map the cell on itself. 519 distinct ones were relaxed. A lattice cluster expansion proposed most of them, by importance sampling, but every energy is the potential's own. In 95 the atoms left the framework as they relaxed.

The mean cell, in Å and degrees: a 3.158, b 5.331, c 30.216, α 88.5, β 93.2, γ 90.0
Its other atoms, in fractional coordinates:
K 0.762 0.760 0.555
K 0.061 0.696 0.828
K 0.709 0.266 0.455
K 0.350 0.235 0.724
S 0.857 0.732 0.740
S 0.255 0.261 0.544
N 0.681 0.602 0.385
N 0.168 0.726 0.313
N 0.619 0.877 0.240
N 0.087 0.743 0.158
N 0.541 0.916 0.074
N 0.998 0.758 0.991
N 0.454 0.935 0.908
N 0.806 0.089 0.642
N 0.178 0.104 0.386
N 0.660 0.230 0.314
N 0.117 0.379 0.241
N 0.587 0.243 0.158
N 0.042 0.415 0.074
N 0.497 0.265 0.989
N 0.952 0.444 0.905
N 0.305 0.588 0.641
The shared sites:
1 0.664 0.940 0.363
2 0.630 0.541 0.273
3 0.599 0.903 0.183
4 0.053 0.751 0.096
5 0.507 0.925 0.009
6 0.963 0.772 0.926
7 0.815 0.749 0.660
8 0.158 0.442 0.360
9 0.129 0.037 0.274
10 0.100 0.403 0.183
11 0.553 0.250 0.096
12 0.008 0.418 0.010
13 0.461 0.274 0.922
14 0.295 0.253 0.622

Each line gives the elements on the shared sites in that order, the space group before relaxing if it isn't P1, the number of arrangements that symmetry makes the same as this one, the relaxed volume in Å³/atom, and the energy in meV per atom above the lowest state of K2Ti3Al4SN8 that the search found. These are the 100 lowest of the 519, in no order.

Ti Al Al Al Al Al Al Ti Ti Ti Al Al Ti Ti, Cm, ×1, 13.84, +51.6
Ti Al Ti Al Ti Al Ti Al Al Ti Ti Al Al Al, Cm, ×1, 14.22, +81.1, left the framework
Ti Ti Ti Al Al Ti Al Ti Ti Al Al Al Al Al, Cm, ×1, 13.93, +52.5
Ti Ti Ti Ti Al Al Al Al Ti Al Al Al Al Ti, Cm, ×1, 14.20, +82.7
Al Al Ti Al Al Al Al Ti Ti Ti Al Al Ti Ti, Cm, ×1, 13.83, +44.5
Al Al Ti Al Al Ti Al Ti Ti Ti Al Al Al Ti, Cm, ×1, 13.82, +46.6
Ti Ti Ti Al Al Al Ti Al Ti Al Al Al Al Ti, Cm, ×1, 14.13, +80.1
Ti Ti Ti Al Al Al Ti Ti Al Al Al Al Ti Al, Cm, ×1, 13.83, +52.4
Ti Ti Ti Al Al Al Al Ti Ti Al Al Al Ti Al, Cm, ×1, 13.91, +51.1
Al Ti Ti Al Al Al Al Ti Al Ti Al Al Ti Ti, Cm, ×1, 13.82, +44.7
Ti Ti Al Al Al Al Al Ti Al Ti Al Al Ti Ti, Cm, ×1, 13.82, +54.3
Ti Ti Al Al Ti Al Al Ti Ti Al Al Al Al Ti, Cm, ×1, 13.79, +26.2
Al Ti Ti Al Al Ti Al Ti Al Ti Al Al Al Ti, Cm, ×1, 13.83, +46.1, left the framework
Ti Al Al Al Al Ti Al Ti Ti Al Al Al Ti Ti, Cm, ×1, 13.81, +82.9
Ti Ti Al Al Al Al Al Ti Ti Al Ti Al Ti Al, Cm, ×1, 13.92, +74.4
Al Ti Ti Al Al Al Ti Ti Ti Al Al Al Al Ti, Cm, ×1, 14.12, +80.1
Ti Ti Al Al Al Al Ti Ti Ti Al Al Al Al Ti, Cm, ×1, 13.73, +41.8
Ti Ti Al Ti Al Al Al Ti Ti Al Al Al Al Ti, Cm, ×1, 13.80, +39.1
Ti Ti Al Al Al Ti Al Ti Al Al Al Al Ti Ti, Cm, ×1, 13.81, +83.0
Al Ti Ti Ti Al Al Al Ti Ti Al Al Al Al Ti, Cm, ×1, 14.20, +82.2
Ti Ti Al Al Al Al Al Ti Ti Al Ti Al Al Ti, Cm, ×1, 13.79, +41.4
Al Al Ti Ti Ti Al Ti Ti Al Ti Al Al Al Al, Cm, ×1, 14.21, +81.0
Al Ti Al Al Al Al Al Ti Ti Ti Al Al Ti Ti, Cm, ×1, 14.19, +51.6
Ti Ti Al Al Al Al Ti Ti Ti Al Al Ti Al Al, Cm, ×1, 13.78, +27.6
Ti Ti Ti Al Al Al Ti Al Ti Ti Al Al Al Al, Cm, ×1, 14.18, +76.7
Al Ti Ti Al Al Al Al Ti Ti Al Ti Al Al Ti, Cm, ×1, 14.19, +85.3
Ti Ti Ti Al Ti Al Al Ti Al Al Al Al Al Ti, Cm, ×1, 13.87, +76.7
Al Al Ti Al Ti Al Ti Ti Ti Ti Al Al Al Al, Cm, ×1, 13.87, +69.8
Ti Ti Ti Ti Al Al Al Al Ti Ti Al Al Al Al, Cm, ×1, 13.96, +76.5, left the framework
Al Ti Al Al Al Ti Al Ti Ti Ti Al Al Al Ti, Cm, ×1, 14.21, +52.8
Ti Al Ti Al Al Al Al Ti Al Ti Al Al Ti Ti, Cm, ×1, 13.48, +47.5, left the framework
Al Ti Ti Al Al Ti Ti Ti Ti Al Al Al Al Al, Cm, ×1, 14.18, +51.2
Ti Ti Al Al Al Ti Ti Ti Ti Al Al Al Al Al, Cm, ×1, 13.74, +1.5
Ti Ti Al Ti Al Al Al Ti Ti Al Al Al Ti Al, Cm, ×1, 13.92, +74.3
Al Ti Al Al Al Al Al Ti Ti Ti Al Ti Al Ti, Cm, ×1, 14.19, +76.3
Ti Ti Al Ti Al Ti Al Ti Ti Al Al Al Al Al, Cm, ×1, 13.94, +75.4
Ti Ti Al Al Ti Al Ti Ti Al Ti Al Al Al Al, Cm, ×1, 13.85, +79.2
Ti Ti Al Al Al Al Ti Ti Ti Al Al Al Ti Al, Cm, ×1, 13.74, 0.0
Al Ti Al Al Al Al Ti Ti Ti Ti Ti Al Al Al, Cm, ×1, 14.19, +86.9
Al Ti Ti Al Al Al Ti Ti Ti Al Al Al Ti Al, Cm, ×1, 14.16, +49.7
Al Ti Ti Al Ti Al Ti Ti Al Ti Al Al Al Al, Cm, ×1, 13.88, +70.0, left the framework
Ti Ti Al Al Ti Al Al Ti Ti Ti Al Al Al Al, Cm, ×1, 13.96, +78.9
Ti Ti Ti Al Al Al Al Ti Ti Al Al Al Al Ti, Cm, ×1, 13.79, +44.1
Ti Ti Ti Al Al Al Ti Al Ti Al Al Al Ti Al, Cm, ×1, 14.16, +50.4
Al Ti Ti Al Al Ti Al Al Ti Ti Al Al Al Ti, Cm, ×1, 13.83, +42.8, left the framework
Al Al Ti Al Al Al Al Ti Al Ti Ti Al Ti Ti, Cm, ×1, 14.20, +60.6
Al Ti Ti Al Al Al Ti Ti Ti Ti Al Al Al Al, Cm, ×1, 14.19, +78.2
Ti Ti Al Al Ti Al Al Ti Ti Al Al Al Ti Al, Cm, ×1, 13.91, +72.5
Ti Ti Al Al Al Al Al Al Ti Ti Al Al Ti Ti, Cm, ×1, 14.17, +48.2
Ti Ti Al Al Al Al Ti Ti Ti Ti Al Al Al Al, Cm, ×1, 13.79, +44.8
Ti Ti Al Al Al Ti Al Ti Ti Al Al Al Ti Al, Cm, ×1, 13.88, +47.4
Ti Ti Al Ti Al Al Ti Ti Ti Al Al Al Al Al, Cm, ×1, 13.80, +39.2
Ti Al Ti Al Al Al Al Ti Ti Ti Al Al Al Ti, Cm, ×1, 13.86, +85.4
Ti Al Ti Ti Al Al Al Ti Al Ti Al Al Al Ti, Cm, ×1, 13.52, +85.7
Ti Al Ti Al Al Ti Ti Al Ti Ti Al Al Al Al, Cm, ×1, 13.82, +44.8, left the framework
Ti Ti Al Al Al Al Ti Al Ti Al Al Al Ti Ti, Cm, ×1, 13.81, +79.1
Ti Ti Ti Al Al Al Al Ti Al Ti Al Al Al Ti, Cm, ×1, 13.85, +85.9
Ti Ti Ti Al Al Al Al Al Ti Ti Al Al Ti Al, Cm, ×1, 13.91, +38.6, left the framework
Ti Ti Al Al Al Al Al Ti Ti Al Al Ti Ti Al, Cm, ×1, 13.91, +72.3
Al Ti Ti Al Al Ti Al Ti Ti Ti Al Al Al Al, Cm, ×1, 13.93, +41.3
Al Ti Ti Ti Al Al Al Al Ti Ti Al Al Al Ti, Cm, ×1, 13.85, +75.1, left the framework
Al Ti Ti Al Al Ti Ti Ti Al Ti Al Al Al Al, Cm, ×1, 13.83, +46.4, left the framework
Ti Ti Al Al Al Ti Al Ti Ti Ti Al Al Al Al, Cm, ×1, 13.93, +52.5
Al Al Ti Al Al Al Al Ti Ti Ti Ti Al Al Ti, Cm, ×1, 13.86, +79.4
Ti Al Ti Al Al Al Al Ti Ti Al Al Al Ti Ti, Cm, ×1, 13.83, +53.5
Al Ti Ti Al Al Al Ti Ti Al Ti Al Al Ti Al, Cm, ×1, 13.82, +44.8, left the framework
Ti Ti Al Al Al Al Al Ti Ti Ti Al Al Ti Al, Cm, ×1, 13.91, +51.1
Al Ti Ti Al Al Al Al Ti Ti Ti Al Al Ti Al, Cm, ×1, 13.91, +39.7
Ti Ti Al Al Al Al Ti Al Ti Ti Al Al Al Ti, Cm, ×1, 14.12, +78.4
Al Ti Al Al Al Al Ti Ti Ti Al Al Al Ti Ti, Cm, ×1, 13.91, +78.7
Ti Ti Ti Al Al Al Al Ti Al Al Al Al Ti Ti, Cm, ×1, 13.84, +51.8
Al Al Ti Al Al Ti Ti Ti Ti Ti Al Al Al Al, Cm, ×1, 13.85, +51.3
Al Ti Ti Al Al Al Ti Ti Al Ti Al Ti Al Al, Cm, ×1, 13.87, +71.4, left the framework
Ti Ti Al Al Al Al Al Ti Ti Ti Al Ti Al Al, Cm, ×1, 13.95, +81.1
Ti Al Al Al Al Ti Ti Ti Ti Ti Al Al Al Al, Cm, ×1, 13.84, +53.6
Ti Al Al Al Al Al Ti Ti Ti Ti Al Al Ti Al, Cm, ×1, 13.83, +52.2
Al Al Ti Al Al Al Ti Ti Ti Ti Al Al Ti Al, Cm, ×1, 13.82, +44.6
Ti Ti Al Al Al Al Ti Al Ti Ti Al Al Ti Al, Cm, ×1, 14.16, +48.8
Ti Ti Al Al Al Al Ti Ti Al Ti Al Al Al Ti, Cm, ×1, 13.76, +84.3
Al Ti Ti Al Al Al Al Ti Ti Ti Al Al Al Ti, Cm, ×1, 14.19, +77.7
Ti Ti Al Al Al Al Al Ti Ti Ti Al Al Al Ti, Cm, ×1, 13.79, +44.4
Ti Ti Ti Al Al Al Ti Al Ti Al Ti Al Al Al, Cm, ×1, 14.18, +85.6
Al Ti Ti Ti Al Al Ti Al Al Ti Al Al Ti Al, Cm, ×1, 14.22, +87.0
Ti Ti Al Al Al Ti Ti Al Ti Ti Al Al Al Al, Cm, ×1, 14.18, +50.3
Ti Ti Ti Al Al Ti Al Al Ti Al Al Al Al Ti, Cm, ×1, 14.19, +51.0
Ti Ti Ti Al Al Al Ti Ti Ti Al Al Al Al Al, Cm, ×1, 13.79, +44.5
Ti Ti Ti Al Al Al Al Al Ti Al Al Al Ti Ti, Cm, ×1, 14.17, +49.7
Ti Ti Al Al Al Al Al Ti Ti Al Al Al Ti Ti, Cm, ×1, 13.74, 0.0
Ti Al Ti Al Al Ti Al Ti Ti Ti Al Al Al Al, Cm, ×1, 13.58, +47.9, left the framework
Ti Ti Al Al Al Al Ti Ti Al Al Al Al Ti Ti, Cm, ×1, 13.75, +66.6
Al Ti Ti Al Al Al Al Ti Ti Al Al Al Ti Ti, Cm, ×1, 14.18, +49.1
Al Ti Ti Al Al Ti Al Ti Ti Al Al Al Al Ti, Cm, ×1, 14.19, +50.5
Ti Al Ti Al Al Al Al Ti Ti Ti Al Al Ti Al, Cm, ×1, 13.57, +46.7
Ti Ti Al Al Al Ti Al Ti Ti Al Al Al Al Ti, Cm, ×1, 13.74, +1.4
Ti Al Al Al Al Al Ti Ti Ti Al Al Al Ti Ti, Cm, ×1, 13.75, +66.5
Ti Ti Al Al Al Al Al Ti Ti Al Al Ti Al Ti, Cm, ×1, 13.78, +27.7
Al Ti Al Al Al Al Ti Ti Ti Ti Al Al Ti Al, Cm, ×1, 14.18, +52.3
Ti Ti Ti Al Ti Al Al Ti Ti Al Al Al Al Al, Cm, ×1, 13.96, +79.1
Ti Ti Ti Al Al Al Al Ti Al Ti Al Al Ti Al, Cm, ×1, 13.60, +49.3, left the framework
Al Ti Ti Al Al Al Al Ti Ti Al Al Ti Al Ti, Cm, ×1, 14.18, +73.6

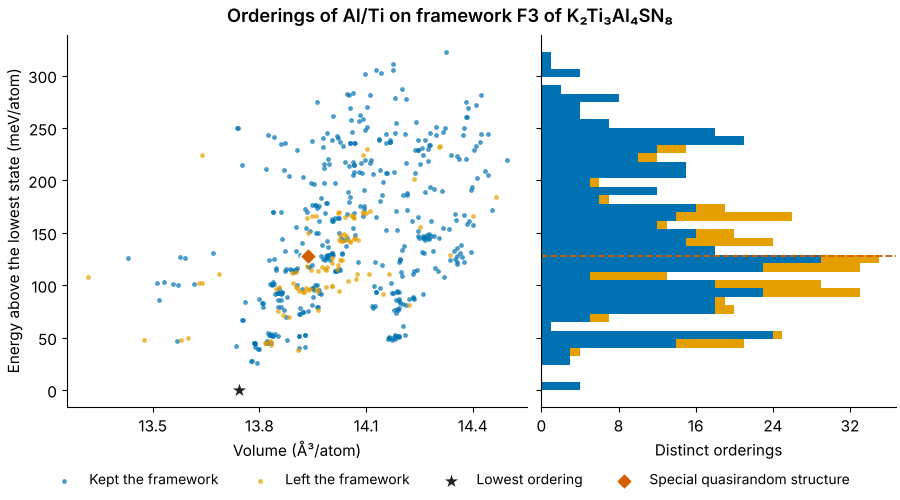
A sample of 519 orderings of Al/Ti in the 36-atom cell of framework F3, weighted towards low energies, lies from 0.0 to +322.8 meV/atom once relaxed. The special quasirandom structure lies at +128.1. In 95 the atoms left the framework.
